# Inelastic neutron scattering: LiCrGaCuCl6, polymorph S12

The nominal charges in LiCrGaCuCl6 are Li +1, Cr +3, Ga +1, Cu +1 and Cl -1.

The phonons here are calculated in the learned interatomic potential that was used for the structure search.

A neutron that creates a phonon loses that phonon's energy, so the scattering at each momentum transfer Q maps the spectrum. For one mode of angular frequency ω and eigenvector e, the strength is |Σ b·exp(−Q·U·Q/2)·(Q·e)/√m|²·(n + 1)·ħ/(2ω). Σ runs over the primitive cell's N atoms, b is the natural element's coherent scattering length in pymatgen's table, U the atom's mean square displacement, m its mass and n the mode's occupation. The dynamical matrix is taken at Q with the atoms' positions in its phases, so e already holds the phase factor through which the atoms interfere. S(Q, E) is the sum of the strengths in an energy bin, averaged over the directions of Q, and divided by N and by the bin's width. Modes under 0.1 THz are left out.

## Polymorph S12

The phonons are the learned potential's, from a supercell of 1840 atoms. In each of 40 shells of Q, 0.25 1/Å thick, 100 vectors were drawn at random. The table gives S(Q, E) in thousandths of fm² per meV and atom, averaged over ranges of Q in 1/Å. Empty rows are skipped. Below the optical modes the scattering comes from few of the vectors, and is the least sure. Warming fills the low modes, but its thermal factor also weakens every one-phonon line, so the warm spectrum can lie under the cold one at high energies.

| Energy (meV) | 20 K, Q 0 to 2 | 20 K, Q 2 to 4 | 20 K, Q 4 to 6 | 20 K, Q 6 to 8 | 20 K, Q 8 to 10 | 300 K, Q 2 to 10 |
| --- | --- | --- | --- | --- | --- | --- |
| 0.0 to 1.2 | 0.9 | 225.9 | 26.4 | 44.5 | 47.0 | 723.1 |
| 1.2 to 2.5 | 1.4 | 36.3 | 78.3 | 152.7 | 232.2 | 482.0 |
| 2.5 to 3.7 | 3.1 | 65.8 | 127.0 | 195.4 | 377.7 | 572.7 |
| 3.7 to 4.9 | 10.8 | 145.6 | 310.6 | 579.7 | 804.0 | 880.3 |
| 4.9 to 6.1 | 17.3 | 223.1 | 480.5 | 818.4 | 1191.9 | 1141.6 |
| 6.1 to 7.4 | 17.6 | 197.8 | 433.3 | 752.4 | 1108.5 | 906.8 |
| 7.4 to 8.6 | 13.3 | 136.2 | 304.4 | 527.5 | 792.7 | 600.0 |
| 8.6 to 9.8 | 16.8 | 152.8 | 345.0 | 626.4 | 898.3 | 631.2 |
| 9.8 to 11.1 | 12.0 | 112.9 | 278.4 | 472.6 | 705.0 | 456.0 |
| 11.1 to 12.3 | 13.2 | 107.5 | 244.4 | 442.9 | 655.1 | 387.4 |
| 12.3 to 13.5 | 8.6 | 73.0 | 188.1 | 306.2 | 478.7 | 271.9 |
| 13.5 to 14.8 | 10.6 | 81.8 | 197.0 | 348.4 | 511.3 | 272.5 |
| 14.8 to 16.0 | 6.7 | 49.5 | 119.7 | 226.6 | 325.5 | 172.0 |
| 16.0 to 17.2 | 11.1 | 79.8 | 206.6 | 369.9 | 514.9 | 253.0 |
| 17.2 to 18.4 | 7.3 | 46.2 | 121.7 | 214.5 | 305.8 | 150.4 |
| 18.4 to 19.7 | 7.1 | 49.7 | 127.5 | 226.1 | 341.1 | 165.9 |
| 19.7 to 20.9 | 4.3 | 31.2 | 80.4 | 136.9 | 214.2 | 100.6 |
| 20.9 to 22.1 | 6.5 | 37.7 | 101.3 | 178.8 | 246.6 | 116.1 |
| 22.1 to 23.4 | 6.0 | 39.8 | 107.3 | 191.3 | 263.9 | 109.0 |
| 23.4 to 24.6 | 7.5 | 42.7 | 110.9 | 211.0 | 305.2 | 125.2 |
| 24.6 to 25.8 | 6.6 | 41.3 | 111.9 | 194.1 | 267.9 | 108.3 |
| 25.8 to 27.0 | 7.0 | 41.2 | 110.3 | 186.8 | 262.9 | 98.4 |
| 27.0 to 28.3 | 2.1 | 14.1 | 36.2 | 59.3 | 92.6 | 36.3 |
| 28.3 to 29.5 | 1.8 | 15.4 | 37.4 | 56.5 | 86.8 | 33.6 |
| 29.5 to 30.7 | 3.8 | 26.2 | 65.5 | 118.1 | 181.5 | 64.0 |
| 30.7 to 32.0 | 3.3 | 19.6 | 49.9 | 88.5 | 121.2 | 47.7 |
| 32.0 to 33.2 | 5.4 | 29.3 | 81.2 | 146.2 | 201.8 | 79.7 |
| 33.2 to 34.4 | 2.4 | 13.6 | 35.1 | 66.6 | 90.2 | 35.4 |
| 34.4 to 35.7 | 2.3 | 10.5 | 29.6 | 53.9 | 73.6 | 28.2 |
| 35.7 to 36.9 | 2.2 | 11.7 | 31.8 | 53.4 | 84.6 | 27.6 |
| 36.9 to 38.1 | 2.7 | 11.5 | 36.2 | 60.5 | 84.6 | 29.5 |
| 38.1 to 39.3 | 3.1 | 13.3 | 39.6 | 66.7 | 102.0 | 33.8 |
| 39.3 to 40.6 | 3.1 | 12.0 | 35.4 | 61.6 | 89.2 | 28.6 |
| 40.6 to 41.8 | 2.8 | 9.9 | 33.0 | 58.9 | 78.6 | 24.8 |
| 41.8 to 43.0 | 3.1 | 13.2 | 39.2 | 67.6 | 96.3 | 29.9 |
| 43.0 to 44.3 | 1.7 | 6.5 | 18.2 | 31.1 | 44.1 | 12.4 |
| 44.3 to 45.5 | 0.6 | 3.0 | 9.1 | 17.5 | 18.4 | 5.8 |
| 46.7 to 48.0 | 1.9 | 8.2 | 24.1 | 45.6 | 62.4 | 17.3 |

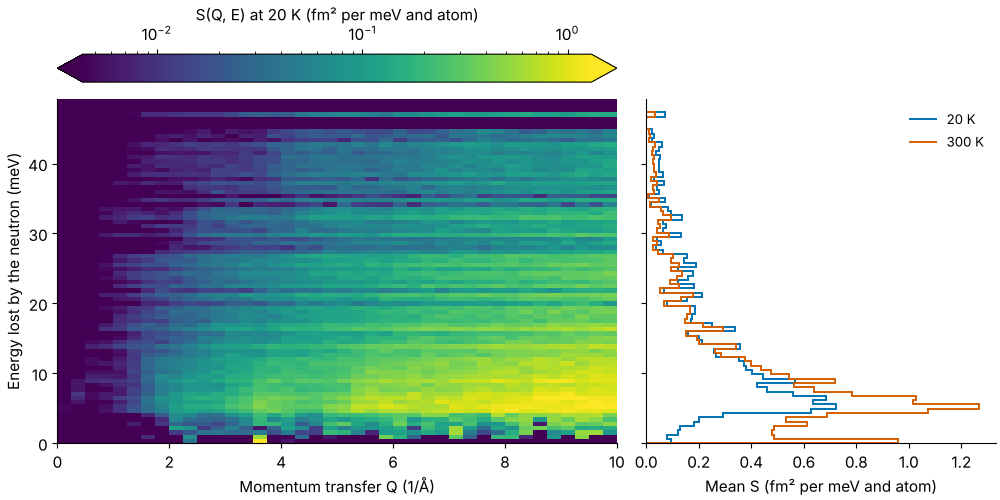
The coherent one-phonon scattering by a powder of S12 at 20 K (left, on a logarithmic scale), and its mean over Q from 2 to 10 1/Å at two temperatures (right). The speckle comes from sampling 100 vectors in each shell of Q.

These are the peaks of the mean spectrum at 20 K. A peak is a bin, 0.61 meV wide, that stands over three combined standard errors above the dip between it and any higher one. The search starts after the first bin that lies wholly above 0.1 THz, and at most the ten highest are listed.

| Energy (meV) | THz | S (fm² per meV and atom) | Standard error of S over ten batches of directions |
| --- | --- | --- | --- |
| 5.2 | 1.26 | 0.7221 | ±0.0091 |
| 8.9 | 2.16 | 0.5665 | ±0.0098 |
| 13.8 | 3.34 | 0.3579 | ±0.0079 |
| 16.3 | 3.94 | 0.3366 | ±0.0067 |
| 21.2 | 5.13 | 0.2127 | ±0.0040 |
| 22.4 | 5.43 | 0.1808 | ±0.0039 |
| 24.3 | 5.87 | 0.1765 | ±0.0028 |
| 25.5 | 6.17 | 0.1879 | ±0.0047 |
| 29.8 | 7.21 | 0.1320 | ±0.0028 |
| 32.3 | 7.80 | 0.1347 | ±0.0029 |

## Limits

As a test, six supercells were drawn from the harmonic phonons' own distribution of displacements, with zero-point motion. This is the rms force that the harmonic constants miss in them, as a share of the whole, at the first of 100, 300 and 600 K where it passes 40%. The test's supercell is smaller than the phonons', and has harmonic constants of its own. A large share need not shift an element's mean frequency much.

| T (K) | All atoms of S12 | Li | Cl | Cr | Cu | Ga |
| --- | --- | --- | --- | --- | --- | --- |
| 100 | 25% | 34% | 25% | 18% | 44% | 17% |
| 300 | 44% | 56% | 44% | 27% | 72% | 29% |

The bars cover the sampling alone. Incoherent scattering, absorption, scattering by several phonons and the modes' widths are left out, as is which Q and E an instrument can reach. In S12 44% of the rms force at 300 K isn't harmonic, so its values at that temperature and above are rough. For Cu in S12 44% of the rms force isn't harmonic at 100 K, so that element's motion is rough from there. No separate long-range electric term is added to the phonons, so the splitting of longitudinal from transverse optical modes is missing at Γ and rough near it. The potential has no spins, and magnetic scattering is left out.
